# The orderings of KV12Ag2Au9O36 on framework F1

The nominal charges in KV12Ag2Au9O36 are K +1, V +5, Ag +1, Au +1 and O -2. This lists ways in which its elements can be arranged on one framework, each relaxed, atoms and cell together. These energies come from a learned interatomic potential, not from DFT, and are for static structures at zero pressure.

Framework F1 was taken from state S1. In its cell of 60 atoms, K, Ag and Au share sites, which gives 660 arrangements. With the shared sites taken as alike it has space group P-1, and 2 symmetry operations map the cell on itself. Symmetry leaves 335 distinct ones, and all were relaxed. In 236 the atoms left the framework as they relaxed.

The mean cell, in Å and degrees: a 8.401, b 8.304, c 13.710, α 95.2, β 105.2, γ 98.6
Its other atoms, in fractional coordinates:
V 0.660 0.733 0.835
V 0.005 0.936 0.162
V 0.188 0.210 0.340
V 0.478 0.457 0.660
V 0.328 0.398 0.838
V 0.676 0.601 0.164
V 0.861 0.872 0.342
V 0.138 0.130 0.658
V 0.994 0.066 0.837
V 0.344 0.267 0.165
V 0.522 0.544 0.341
V 0.812 0.792 0.659
O 0.543 0.873 0.867
O 0.245 0.992 0.618
O 0.481 0.549 0.796
O 0.879 0.998 0.071
O 0.446 0.329 0.929
O 0.861 0.777 0.206
O 0.078 0.351 0.377
O 0.785 0.458 0.119
O 0.009 0.028 0.299
O 0.358 0.513 0.560
O 0.985 0.813 0.439
O 0.320 0.308 0.701
O 0.223 0.542 0.883
O 0.925 0.657 0.622
O 0.136 0.225 0.794
O 0.554 0.664 0.072
O 0.121 0.004 0.926
O 0.526 0.449 0.207
O 0.755 0.012 0.384
O 0.463 0.128 0.132
O 0.679 0.694 0.300
O 0.018 0.189 0.559
O 0.639 0.490 0.443
O 0.987 0.977 0.699
O 0.884 0.206 0.885
O 0.584 0.313 0.625
O 0.812 0.887 0.794
O 0.227 0.322 0.068
O 0.780 0.682 0.933
O 0.190 0.113 0.205
O 0.412 0.685 0.375
O 0.112 0.795 0.115
O 0.341 0.363 0.299
O 0.689 0.844 0.558
O 0.308 0.156 0.440
O 0.662 0.636 0.701
The shared sites:
1 0.386 0.916 0.737
2 0.503 0.996 0.001
3 0.928 0.399 0.249
4 0.172 0.665 0.502
5 0.075 0.597 0.748
6 0.153 0.656 0.000
7 0.615 0.080 0.260
8 0.824 0.336 0.497
9 0.735 0.266 0.755
10 0.835 0.331 0.002
11 0.257 0.735 0.248
12 0.492 0.992 0.500

Each line gives the elements on the shared sites in that order, the space group before relaxing if it isn't P1, the number of arrangements that symmetry makes the same as this one, the relaxed volume in Å³/atom, and the energy in meV per atom above the lowest state of KV12Ag2Au9O36 that the search found. These are the 100 lowest of the 335, in no order.

Au Au K Au Au Au Ag Au Au Au Ag Au, ×2, 15.19, +16.3, left the framework
Au Au Au Au Au Au Au Ag Au Ag Au K, ×2, 14.90, +9.4
Au Au Ag Au Au Ag Au K Au Au Au Au, ×2, 14.90, +19.0, left the framework
Au Au Au Au Ag Ag Au Au Au K Au Au, ×2, 15.05, +15.0, left the framework
Au Au Au Au Au K Au Au Au Ag Ag Au, ×2, 15.13, +15.8, left the framework
Au Au Au Au Au Au Au Ag Ag Au Au K, ×2, 15.01, +15.8
Au Ag Au K Au Au Au Au Au Ag Au Au, ×2, 14.87, +12.8
Au Au Au Au Au Ag Ag Au Au K Au Au, ×2, 15.04, +12.0, left the framework
Au Ag Au Au Au Au Au Au Au K Ag Au, ×2, 15.01, +11.9, left the framework
Au Au K Au Au Ag Ag Au Au Au Au Au, ×2, 15.24, +20.2, left the framework
Au Ag Au Au Au K Ag Au Au Au Au Au, ×2, 15.04, +14.5, left the framework
Au Ag Au K Au Ag Au Au Au Au Au Au, ×2, 14.87, +12.9
Au K Au Au Au Au Au Ag Au Au Au Ag, ×2, 14.91, +14.0
Au Ag Au Au Ag K Au Au Au Au Au Au, ×2, 15.10, +17.3, left the framework
Au Au Au Au Au Au Au Ag Au Au Ag K, ×2, 14.98, +16.5
Au Au Au Au Au Ag Au Ag Au Au Au K, ×2, 14.87, +8.5
Ag Au Au Au Au Au Au K Au Au Au Ag, ×2, 14.89, +13.7, left the framework
Au Ag Au Au Au K Au Au Au Au Au Ag, ×2, 14.99, +8.8, left the framework
Au Au Au Ag Au Au Au Ag Au Au Au K, P-1, ×1, 14.63, 0.0
Au K Au Au Au Ag Ag Au Au Au Au Au, ×2, 15.17, +16.9, left the framework
Au Au Au Ag Au K Au Ag Au Au Au Au, ×2, 15.00, +14.0
Au K Au Au Ag Ag Au Au Au Au Au Au, ×2, 15.04, +14.4, left the framework
Au Au Au K Ag Au Au Ag Au Au Au Au, ×2, 15.02, +15.9
Au Au Au Au Au Au Au K Au Ag Au Ag, ×2, 14.90, +9.0
K Ag Au Au Ag Au Au Au Au Au Au Au, ×2, 15.22, +21.2, left the framework
K Au Au Au Ag Au Au Au Au Au Au Ag, ×2, 15.21, +21.4, left the framework
Ag Au K Au Au Au Ag Au Au Au Au Au, ×2, 15.25, +20.9, left the framework
Au Au Au Au Au Au Au K Ag Au Au Ag, ×2, 15.02, +15.9
Au Ag Au Au Au Au Au K Ag Au Au Au, ×2, 15.00, +21.4
Au K Au Au Au Ag Au Au Au Au Au Ag, ×2, 14.99, +9.0, left the framework
Au Au Au Au Au Ag Ag K Au Au Au Au, ×2, 14.92, +19.6, left the framework
Au Au Au Ag Ag Au Au K Au Au Au Au, ×2, 15.00, +15.8
Au Ag Au Au Au Au Au K Au Au Ag Au, ×2, 14.92, +19.5, left the framework
Au Au Au Au Au Au Au K Au Au Ag Ag, ×2, 14.88, +13.6, left the framework
Au Au Au Ag Au Au Ag K Au Au Au Au, ×2, 14.98, +16.5
Au Au Au Au Au Au Au Au Au Ag Ag K, ×2, 14.92, +19.6, left the framework
Au Au Au Au Au Au Au Ag Au K Au Ag, ×2, 14.92, +14.0
Au Au Au Au Au Ag Au Au Au Ag Au K, P-1, ×1, 14.87, +12.8
Au Ag Au Au Au Au Au Ag Au K Au Au, ×2, 15.01, +9.1, left the framework
Au K Au Au Au Au Ag Au Au Ag Au Au, ×2, 15.05, +18.0
Ag Au Au Au Au Au Au Ag Au Au Au K, ×2, 15.01, +16.4
Au Au Ag Au Au Au Au Au Au Ag K Au, ×2, 15.12, +19.1, left the framework
Au Au Au Ag Au Au Au K Au Au Au Ag, ×2, 14.65, 0.0
Au Ag Au Ag Au Au Au K Au Au Au Au, ×2, 14.90, +10.1
Au K Au Au Ag Au Au Au Au Ag Au Au, ×2, 15.01, +11.9, left the framework
Au Au Au Au Au Ag Au K Au Au Au Ag, ×2, 14.87, +8.2
Au Au Au Au Au K Au Ag Au Ag Au Au, ×2, 15.01, +9.0, left the framework
Au Au Au Au Au Au Ag Ag Au Au Au K, ×2, 15.01, +15.9
Au K Au Au Au Ag Au Ag Au Au Au Au, ×2, 14.99, +8.9, left the framework
K Au Au Au Ag Au Au Ag Au Au Au Au, ×2, 15.45, +21.1, left the framework
Au Ag Au Au Au K Au Au Au Au Ag Au, ×2, 15.03, +19.6, left the framework
Au Au Au Au Ag Au Au Ag Au Au Au K, ×2, 14.88, +13.6, left the framework
Au K Au Ag Au Au Au Ag Au Au Au Au, P-1, ×1, 15.04, +14.3
Ag Au Au Au Au Ag Au K Au Au Au Au, ×2, 14.93, +19.4, left the framework
Au Au Au Au Au Ag K Ag Au Au Au Au, ×2, 15.31, +20.6, left the framework
Ag Au Au Ag Au Au Au K Au Au Au Au, ×2, 14.89, +13.6, left the framework
Au Ag Au Au Au Au Au Ag Au Au Au K, ×2, 14.90, +9.0
Au Ag Au Au Au K Au Au Au Ag Au Au, ×2, 14.93, +4.6
Au Au Au Au Au K Au Au Au Ag Au Ag, ×2, 14.98, +8.9, left the framework
Ag Au Au Au Au Au Au K Au Ag Au Au, ×2, 14.95, +19.5, left the framework
Au Au Au Au Ag Au Au Au K Au Ag Au, ×2, 15.27, +20.9, left the framework
Au Au Au Au Au Au K Ag Au Ag Au Au, ×2, 15.29, +20.9, left the framework
Au Ag Ag Au Au Au Au K Au Au Au Au, ×2, 15.02, +21.3
Au Au Ag Au Au Au Au K Au Au Au Ag, ×2, 15.00, +16.4
Au Au Au K Au Ag Au Au Au Ag Au Au, ×2, 14.86, +12.9
Au K Au Au Au Au Au Ag Au Ag Au Au, ×2, 15.01, +9.0, left the framework
Au Ag Au Au Au Au Ag Au Au K Au Au, ×2, 15.05, +15.0, left the framework
Au Au Au Au Au Ag Au Au Au K Ag Au, ×2, 15.05, +14.4, left the framework
Au Au Au Au Ag K Au Au Au Ag Au Au, ×2, 15.12, +15.8, left the framework
Au Ag K Au Au Au Ag Au Au Au Au Au, ×2, 15.14, +19.1, left the framework
Au Ag Au Au Ag Au Au Au Au K Au Au, ×2, 15.04, +11.9, left the framework
Au Au Au Au Au K Ag Au Au Ag Au Au, ×2, 15.01, +11.9, left the framework
Au Au Au Au Ag Au Au K Au Au Au Ag, ×2, 14.98, +16.5
Au Au Au Ag Au Au Au K Au Au Ag Au, ×2, 14.89, +13.7, left the framework
Au K Au Au Au Ag Au Au Au Ag Au Au, P-1, ×1, 14.94, +4.6
Au Au Au Au Au Au Ag Au Au Ag Au K, ×2, 14.94, +19.7
Au Au Au Au Au Au Ag K Au Au Au Ag, ×2, 15.01, +15.8
K Au Au Au Ag Au Au Au Au Ag Au Au, ×2, 15.21, +20.5, left the framework
Au Au Au Au Ag Au Au Au Au Ag Au K, ×2, 14.93, +19.4, left the framework
Au Ag Au Au Au Au Au K Au Au Au Ag, ×2, 14.90, +9.4
Au Au Au Au Au Ag Au Ag Au K Au Au, ×2, 15.00, +9.0, left the framework
Au K Au Au Au Au Au Au Au Ag Ag Au, ×2, 15.04, +11.9, left the framework
K Au Au Au Ag Au Au Au Ag Au Au Au, ×2, 15.20, +16.4, left the framework
Au Au Au Ag Au Ag Au K Au Au Au Au, ×2, 14.88, +8.5
Au Au Au Au Au K Au Ag Au Au Au Ag, ×2, 15.03, +14.4
Au Ag Au Au Au K Au Ag Au Au Au Au, ×2, 15.00, +9.0, left the framework
Au K Au Au Au Au Ag Au Au Au Au Ag, ×2, 15.22, +21.4, left the framework
Au Ag Au Au Au Ag Au Au Au Au Au K, ×2, 14.86, +12.9
Au Au Au Ag Au Au Au K Au Ag Au Au, ×2, 14.90, +9.0
Au Ag Ag Au Au Au Au Au Au Au K Au, ×2, 15.24, +21.1, left the framework
Au K Au Au Au Ag Au Au Au Au Ag Au, ×2, 15.06, +15.0, left the framework
Au Ag Ag K Au Au Au Au Au Au Au Au, ×2, 14.91, +19.6, left the framework
Au Ag Au Au Au Au Au Au Au Au Ag K, ×2, 15.05, +20.7
Au Au Au Ag Ag Au Au Au Au Au Au K, ×2, 14.89, +13.7, left the framework
Au Au Au Au Au Ag Ag Au Au Au Au K, ×2, 15.02, +21.3
Au Au Au Au Au Ag Au K Ag Au Au Au, ×2, 14.99, +20.6
K Au Au Ag Ag Au Au Au Au Au Au Au, ×2, 15.20, +19.6, left the framework
Au Au Au Ag Au Au Au K Ag Au Au Au, ×2, 15.00, +16.4
Ag Au Au Au Ag Au Au Au K Au Au Au, ×2, 15.20, +16.4, left the framework
K Au Au Au Ag Ag Au Au Au Au Au Au, ×2, 15.14, +19.4, left the framework

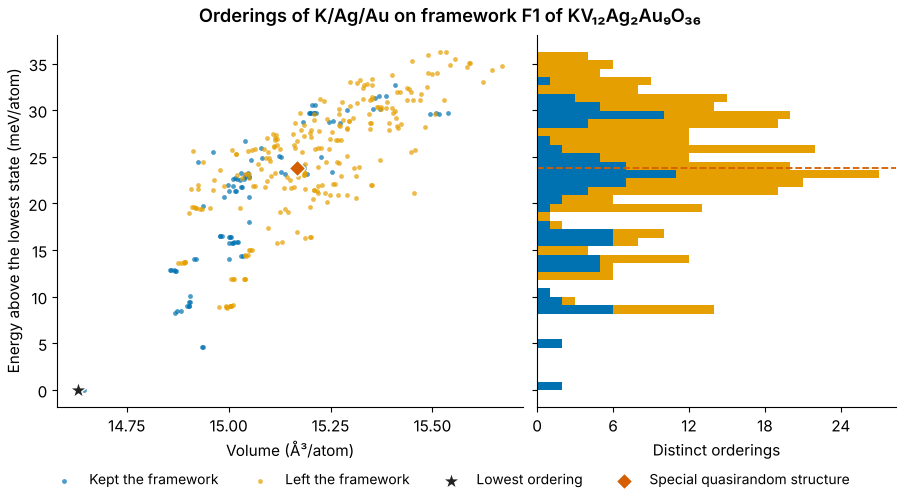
The 335 distinct orderings of K/Ag/Au in the 60-atom cell of framework F1 lie from 0.0 to +36.3 meV/atom once relaxed. The special quasirandom structure lies at +23.9. The mean over all arrangements is +23.6. In 236 the atoms left the framework.
